# The orderings of Si4SnPbO12 on framework F1

The nominal charges in Si4SnPbO12 are Si +4, Sn +4, Pb +4 and O -2. This lists ways in which its elements can be arranged on one framework, each relaxed, atoms and cell together. These energies come from a learned interatomic potential, not from DFT, and are for static structures at zero pressure.

Framework F1 was taken from state S1. In its cell of 54 atoms, Sn and Pb share sites, which gives 20 arrangements. With the shared sites taken as alike it has space group P-31m, and 72 symmetry operations map the cell on itself. Symmetry leaves 3 distinct ones, and all were relaxed.

The mean cell, in Å and degrees: a 8.050, b 8.050, c 9.960, α 66.2, β 113.8, γ 120.0
Its other atoms, in fractional coordinates:
Si 0.750 0.583 0.250
Si 0.584 0.083 0.750
Si 0.417 0.250 0.250
Si 0.917 0.416 0.750
Si 0.083 0.250 0.250
Si 0.917 0.750 0.750
Si 0.750 0.917 0.250
Si 0.250 0.083 0.750
Si 0.417 0.917 0.250
Si 0.250 0.416 0.750
Si 0.083 0.583 0.250
Si 0.584 0.750 0.750
O 0.470 0.164 0.141
O 0.503 0.497 0.141
O 0.169 0.197 0.140
O 0.002 0.364 0.640
O 0.636 0.998 0.640
O 0.669 0.331 0.641
O 0.531 0.836 0.859
O 0.831 0.169 0.859
O 0.164 0.469 0.859
O 0.998 0.636 0.359
O 0.364 0.002 0.359
O 0.665 0.335 0.360
O 0.803 0.831 0.140
O 0.836 0.164 0.141
O 0.503 0.865 0.141
O 0.336 0.031 0.641
O 0.969 0.664 0.641
O 0.002 0.998 0.640
O 0.864 0.502 0.859
O 0.164 0.836 0.859
O 0.498 0.136 0.859
O 0.331 0.302 0.359
O 0.698 0.669 0.359
O 0.998 0.002 0.359
O 0.135 0.497 0.141
O 0.169 0.831 0.140
O 0.836 0.530 0.141
O 0.669 0.697 0.641
O 0.303 0.331 0.641
O 0.336 0.664 0.641
O 0.197 0.169 0.859
O 0.498 0.502 0.859
O 0.831 0.803 0.859
O 0.665 0.970 0.360
O 0.030 0.335 0.360
O 0.331 0.669 0.359
The shared sites:
1 0.000 0.000 0.000
2 0.833 0.167 0.500
3 0.333 0.667 0.000
4 0.167 0.833 0.500
5 0.667 0.333 0.000
6 0.500 0.500 0.500

Each line gives the elements on the shared sites in that order, the space group before relaxing if it isn't P1, the number of arrangements that symmetry makes the same as this one, the relaxed volume in Å³/atom, and the energy in meV per atom above the lowest state of Si4SnPbO12 that the search found. 

Sn Pb Sn Pb Pb Sn, R3m, ×12, 9.16, +4.6
Sn Pb Sn Pb Sn Pb, P-31m, ×2, 9.16, 0.0
Pb Pb Sn Pb Sn Sn, R-3m, ×6, 9.16, +3.3

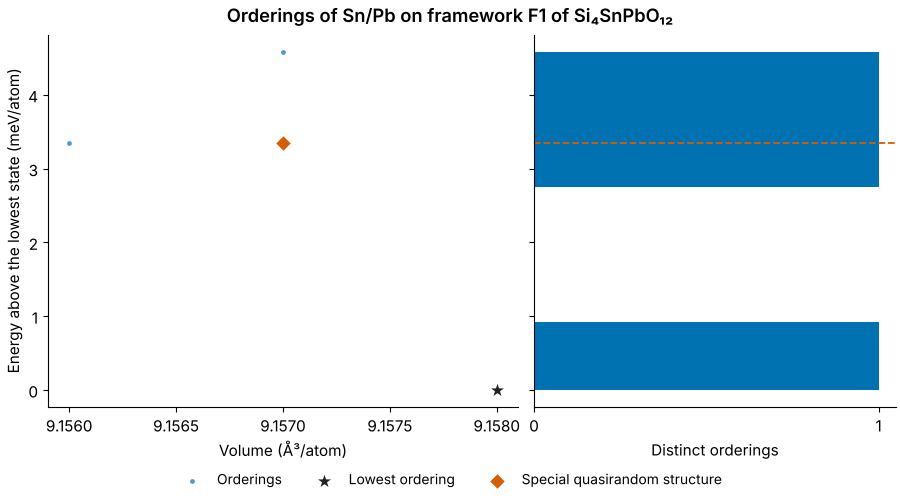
The 3 distinct orderings of Sn/Pb in the 54-atom cell of framework F1 lie from 0.0 to +4.6 meV/atom once relaxed. The special quasirandom structure lies at +3.3. The mean over all arrangements is +3.8.
